# Field gradients at the nuclei: CsNa5O3, polymorph S1

The nominal charges in CsNa5O3 are Cs +1, Na +1 and O -2.

A nucleus with a spin above 1/2 isn't spherical, so its energy depends on its direction in the gradient of the electric field at its site. That gradient is a traceless tensor, zero at a cubic site, and comes mostly from the atom's own p and d electrons close to the nucleus. It is therefore a sensitive mark of how a site is bonded. Its principal values are ordered so that |Vxx| ≤ |Vyy| ≤ |Vzz|, and it is described by Vzz and the asymmetry η = |Vxx − Vyy|/|Vzz|. The sign of Vzz means little where η is near 1.

VASP finds the tensor from the all-electron density that the PAW method rebuilds inside each atom. The structures are held as they were relaxed in r²SCAN+rVV10, and the dispersion term, which hardly touches the density, is left out here. Each run is made in r²SCAN and again in LAK, a meta-GGA of another design, and the difference is the error bar. Each functional has its own zero of total energy, so the two energies can't be compared. The bar shows how far a value hangs on the functional, and leaves out the error of the structure, vibrations and spin–orbit coupling. Like atoms' values are averaged. A gradient under 0.005×10²¹ V/m² is within the numerical noise, and gets no η or coupling.

The coupling C_Q = eQVzz/h sets the levels of H = h C_Q [3Iz² − I(I + 1) + η(Ix² − Iy²)]/(4I(2I − 1)), whose transitions in no magnetic field are the lines of quadrupole resonance. Nuclear constants, which are inputs: ¹⁷O, spin 5/2, Q = -25.6 mb; ²³Na, spin 3/2, Q = 104 mb; ¹³³Cs, spin 7/2, Q = -3.43 mb.

Polymorph S1 has the space group P4/nmm and 18 atoms in its cell.

For reference, Na2O and Cs2O are relaxed in the same way and put through the same calculation. They made up the lowest mixture of competing phases at 0 K in the learned potential of the structure search. DFT may favour another mixture, so a sample that split could hold other phases, with other spectra.

## CsNa5O3, polymorph S1

Within 0.02 Å its space group is P4/nmm, and its cell of 18 atoms has these vectors in Å, which fix x, y and z: a₁ = (3.8768, 0.0000, 0.0000); a₂ = (0.0000, 3.8768, 0.0000); a₃ = (0.0000, 0.0000, 18.9839). Each atom's number in VASP's tables for this cell (a supercell has its own), its site and its fractional coordinates are:

```
  1 O1    0.00000 0.50000 0.92812
  2 O1    0.50000 0.00000 0.07188
  3 O2    0.00000 0.50000 0.64312
  4 O3    0.50000 0.00000 0.78423
  5 O3    0.00000 0.50000 0.21577
  6 O2    0.50000 0.00000 0.35688
  7 Na1   0.50000 0.50000 0.85620
  8 Na1   0.00000 0.00000 0.14380
  9 Na2   0.50000 0.50000 0.00000
 10 Na2   0.00000 0.00000 0.00000
 11 Na1   0.00000 0.00000 0.85620
 12 Na3   0.50000 0.50000 0.71336
 13 Na3   0.00000 0.00000 0.71336
 14 Na1   0.50000 0.50000 0.14380
 15 Na3   0.50000 0.50000 0.28664
 16 Na3   0.00000 0.00000 0.28664
 17 Cs1   0.50000 0.00000 0.57370
 18 Cs1   0.00000 0.50000 0.42630
```

| Site | Atoms in the cell | Neighbours (within 1.2 times either atom's nearest, as they are or scaled by covalent radii, with no atom but hydrogen between; a cation among anions lists only those) |
| --- | --- | --- |
| O1 | 2 | 8 Na at 2.37 Å |
| O2 | 2 | 4 Na at 2.35 Å; 4 Cs at 3.04 Å |
| O3 | 2 | 8 Na at 2.36–2.37 Å |
| Na1 | 4 | 4 O at 2.37 Å |
| Na2 | 2 | 4 O at 2.37 Å |
| Na3 | 4 | 4 O at 2.35–2.36 Å |
| Cs1 | 2 | 4 O at 3.04 Å |

The main run is in r²SCAN, on a 6×6×2 mesh of k-points. Its settings, its last cycles and its gradients are:

```
ENCUT = 600
LASPH = True
EDIFF = 3.6e-06
ISMEAR = 0
SIGMA = 0.03
METAGGA = R2SCAN
LEFG = True

       N       E                     dE             d eps       ncg     rms          rms(c)
DAV:   8    -0.149002261562E+03   -0.57538E-05   -0.27725E-04  3968   0.937E-02    0.214E-02
DAV:   9    -0.149002242302E+03    0.19260E-04   -0.21984E-05  3856   0.679E-02    0.154E-02
DAV:  10    -0.149002239225E+03    0.30773E-05   -0.17346E-05  3112   0.348E-02
   1 F= -.14900224E+03 E0= -.14900224E+03  d E =-.471358E-15

Electric field gradients (V/A^2)
---------------------------------------------------------------------
 ion       V_xx      V_yy      V_zz      V_xy      V_xz      V_yz
---------------------------------------------------------------------
   1       0.115     0.115    -0.229    -0.000     0.000    -0.000
   2       0.115     0.115    -0.229    -0.000    -0.000     0.000
   3      -7.198    -7.198    14.396     0.000     0.000     0.000
   4      -1.667    -1.667     3.334     0.000     0.000    -0.000
   5      -1.667    -1.667     3.334     0.000     0.000    -0.000
   6      -7.198    -7.198    14.396     0.000     0.000     0.000
   7      -0.310    -0.249     0.559    -0.000     0.000     0.000
   8      -0.310    -0.249     0.559     0.000     0.000     0.000
   9      -0.256    -0.256     0.512     0.000     0.000    -0.000
  10      -0.256    -0.256     0.512    -0.000     0.000    -0.000
  11      -0.249    -0.310     0.559     0.000     0.000     0.000
  12      -3.084     2.717     0.367    -0.000    -0.000    -0.000
  13       2.717    -3.084     0.367     0.000     0.000    -0.000
  14      -0.249    -0.310     0.559    -0.000     0.000     0.000
  15       2.717    -3.084     0.367    -0.000     0.000     0.000
  16      -3.084     2.717     0.367     0.000     0.000    -0.000
  17     -59.146   -59.146   118.293     0.000    -0.000    -0.000
  18     -59.146   -59.146   118.293    -0.000    -0.000    -0.000
```

For an error bar it is repeated in LAK, on a 6×6×2 mesh of k-points. Its settings, its last cycles and its gradients are:

```
ENCUT = 600
LASPH = True
EDIFF = 3.6e-06
ISMEAR = 0
SIGMA = 0.03
METAGGA = LAK
LEFG = True

       N       E                     dE             d eps       ncg     rms          rms(c)
DAV:  10     0.915910636354E+01    0.31373E-04   -0.30293E-05  3752   0.487E-02    0.792E-03
DAV:  11     0.915914185990E+01    0.35496E-04   -0.24088E-06  2440   0.377E-02    0.563E-03
DAV:  12     0.915914170134E+01   -0.15856E-06   -0.12235E-05  3312   0.236E-02
   1 F= 0.91591417E+01 E0= 0.91591417E+01  d E =-.206056E-22

Electric field gradients (V/A^2)
---------------------------------------------------------------------
 ion       V_xx      V_yy      V_zz      V_xy      V_xz      V_yz
---------------------------------------------------------------------
   1       0.091     0.091    -0.182     0.000     0.000     0.000
   2       0.091     0.091    -0.182    -0.000    -0.000     0.000
   3      -7.339    -7.339    14.678    -0.000     0.000     0.000
   4      -1.595    -1.595     3.190    -0.000     0.000    -0.000
   5      -1.595    -1.595     3.190     0.000    -0.000    -0.000
   6      -7.339    -7.339    14.678    -0.000     0.000     0.000
   7      -0.298    -0.234     0.533    -0.000     0.000    -0.000
   8      -0.298    -0.234     0.533     0.000     0.000    -0.000
   9      -0.238    -0.238     0.476     0.000    -0.000    -0.000
  10      -0.238    -0.238     0.476     0.000     0.000    -0.000
  11      -0.234    -0.298     0.533     0.000    -0.000     0.000
  12      -3.267     2.773     0.494    -0.000    -0.000     0.000
  13       2.773    -3.267     0.494     0.000     0.000    -0.000
  14      -0.234    -0.298     0.533    -0.000     0.000     0.000
  15       2.773    -3.267     0.494    -0.000     0.000    -0.000
  16      -3.267     2.773     0.494     0.000     0.000     0.000
  17     -58.759   -58.759   117.518     0.000    -0.000    -0.000
  18     -58.759   -58.759   117.518     0.000    -0.000    -0.000
```

At Na3, atom 12 of the table, the tensor's principal values are 0.37, 2.72 and -3.08 V/Å². As 1 V/Å² is 10²⁰ V/m², Vzz = -0.308×10²¹ V/m², and η = |0.037 − (0.272)|/0.308 = 0.76. Its coupling is C_Q = eQVzz/h = 0.02418 × (104) × (-0.308) = -0.776 MHz.

| Site | Atoms | Vzz (10²¹ V/m²) | η |
| --- | --- | --- | --- |
| O1 | 2 | -0.023 ± 0.005 | 0.00 ± <0.01 |
| O2 | 2 | +1.440 ± 0.028 | 0.00 ± <0.01 |
| O3 | 2 | +0.333 ± 0.014 | 0.00 ± <0.01 |
| Na1 | 4 | +0.056 ± 0.003 | 0.11 ± 0.01 |
| Na2 | 2 | +0.051 ± 0.004 | 0.00 ± <0.01 |
| Na3 | 4 | -0.308 ± 0.018 | 0.76 ± 0.06 |
| Cs1 | 2 | +11.829 ± 0.078 | 0.00 ± <0.01 |

| Site | Nucleus | C_Q (MHz) | Lines with no applied or hyperfine field (MHz) |
| --- | --- | --- | --- |
| O1 | ¹⁷O | +0.014 ± 0.003 | 0.002, 0.004 |
| O2 | ¹⁷O | -0.891 ± 0.017 | 0.134, 0.267 |
| O3 | ¹⁷O | -0.206 ± 0.009 | 0.031, 0.062 |
| Na1 | ²³Na | +0.141 ± 0.007 | 0.070 |
| Na2 | ²³Na | +0.129 ± 0.009 | 0.064 |
| Na3 | ²³Na | -0.776 ± 0.046 | 0.424 |
| Cs1 | ¹³³Cs | -0.981 ± 0.006 | 0.070, 0.140, 0.210 |

## Na2O, a competing phase

Within 0.02 Å its space group is Fm-3m, and its cell of 3 atoms has these vectors in Å, which fix x, y and z: a₁ = (0.0000, 2.7297, 2.7297); a₂ = (2.7297, 0.0000, 2.7297); a₃ = (2.7297, 2.7297, 0.0000). Each atom's number in VASP's tables for this cell (a supercell has its own), its site and its fractional coordinates are:

```
  1 O1    0.00000 0.00000 0.00000
  2 Na1   0.25000 0.25000 0.25000
  3 Na1   0.75000 0.75000 0.75000
```

| Site | Atoms in the cell | Neighbours (within 1.2 times either atom's nearest, as they are or scaled by covalent radii, with no atom but hydrogen between; a cation among anions lists only those) |
| --- | --- | --- |
| O1 | 1 | 8 Na at 2.36 Å |
| Na1 | 2 | 4 O at 2.36 Å |

The main run is in r²SCAN, on a 7×7×7 mesh of k-points. Its settings, its last cycles and its gradients are:

```
ENCUT = 600
LASPH = True
EDIFF = 6e-07
ISMEAR = 0
SIGMA = 0.03
METAGGA = R2SCAN
LEFG = True

       N       E                     dE             d eps       ncg     rms          rms(c)
DAV:   5    -0.172660355634E+02    0.40480E-04   -0.11922E-04  1632   0.103E-01    0.126E-02
DAV:   6    -0.172659925163E+02    0.43047E-04   -0.21532E-05  1680   0.341E-02    0.675E-03
DAV:   7    -0.172659929920E+02   -0.47571E-06   -0.16501E-06  1568   0.874E-03
   1 F= -.17265993E+02 E0= -.17265993E+02  d E =-.863090E-54

Electric field gradients (V/A^2)
---------------------------------------------------------------------
 ion       V_xx      V_yy      V_zz      V_xy      V_xz      V_yz
---------------------------------------------------------------------
   1       0.000     0.000    -0.000     0.002     0.002     0.002
   2      -0.000    -0.000     0.000    -0.000    -0.000    -0.000
   3      -0.000    -0.000     0.000    -0.000    -0.000    -0.000
```

For an error bar it is repeated in LAK, on a 7×7×7 mesh of k-points. Its settings, its last cycles and its gradients are:

```
ENCUT = 600
LASPH = True
EDIFF = 6e-07
ISMEAR = 0
SIGMA = 0.03
METAGGA = LAK
LEFG = True

       N       E                     dE             d eps       ncg     rms          rms(c)
DAV:   7    -0.105788824684E+02    0.16761E-04   -0.40057E-06  1808   0.894E-03    0.232E-03
DAV:   8    -0.105788773296E+02    0.51388E-05   -0.16954E-06  1472   0.633E-03    0.440E-04
DAV:   9    -0.105788772659E+02    0.63723E-07   -0.16620E-07  1536   0.167E-03
   1 F= -.10578877E+02 E0= -.10578877E+02  d E =-.160221E-48

Electric field gradients (V/A^2)
---------------------------------------------------------------------
 ion       V_xx      V_yy      V_zz      V_xy      V_xz      V_yz
---------------------------------------------------------------------
   1       0.000     0.000    -0.000     0.001     0.001     0.001
   2       0.000     0.000    -0.000    -0.000    -0.000    -0.000
   3       0.000     0.000    -0.000    -0.000    -0.000    -0.000
```

Every gradient is under 0.005×10²¹ V/m², which is the numerical noise.

| Site | Atoms | Vzz (10²¹ V/m²) | η |
| --- | --- | --- | --- |
| O1 | 1 | +0.000 ± <0.001 | none |
| Na1 | 2 | +0.000 ± <0.001 | none |

## Cs2O, a competing phase

Within 0.02 Å its space group is R-3m, and its cell of 3 atoms has these vectors in Å, which fix x, y and z: a₁ = (-4.1469, 0.0000, 0.0000); a₂ = (2.0735, -3.5914, 0.0000); a₃ = (2.0735, 1.1971, 6.4493). Each atom's number in VASP's tables for this cell (a supercell has its own), its site and its fractional coordinates are:

```
  1 O1    0.00000 0.00000 0.00000
  2 Cs1   0.48949 0.74474 0.23423
  3 Cs1   0.51051 0.25526 0.76577
```

| Site | Atoms in the cell | Neighbours (within 1.2 times either atom's nearest, as they are or scaled by covalent radii, with no atom but hydrogen between; a cation among anions lists only those) |
| --- | --- | --- |
| O1 | 1 | 6 Cs at 2.83 Å |
| Cs1 | 2 | 3 O at 2.83 Å |

The main run is in r²SCAN, on a 7×7×4 mesh of k-points. Its settings, its last cycles and its gradients are:

```
ENCUT = 600
LASPH = True
EDIFF = 6e-07
ISMEAR = 0
SIGMA = 0.03
METAGGA = R2SCAN
LEFG = True

       N       E                     dE             d eps       ncg     rms          rms(c)
DAV:   9    -0.627607352141E+02   -0.13044E-05   -0.33296E-06  2884   0.133E-02    0.580E-02
DAV:  10    -0.627607315551E+02    0.36590E-05   -0.14101E-05  3396   0.243E-02    0.281E-02
DAV:  11    -0.627607315755E+02   -0.20357E-07   -0.94307E-07  2004   0.769E-03
   1 F= -.62760732E+02 E0= -.62760732E+02  d E =-.249235E-13

Electric field gradients (V/A^2)
---------------------------------------------------------------------
 ion       V_xx      V_yy      V_zz      V_xy      V_xz      V_yz
---------------------------------------------------------------------
   1      -1.551    -1.547     3.098     0.003     0.002     0.001
   2     -27.330   -27.330    54.659     0.000     0.000    -0.000
   3     -27.330   -27.330    54.659     0.000     0.000    -0.000
```

For an error bar it is repeated in LAK, on a 7×7×4 mesh of k-points. Its settings, its last cycles and its gradients are:

```
ENCUT = 600
LASPH = True
EDIFF = 6e-07
ISMEAR = 0
SIGMA = 0.03
METAGGA = LAK
LEFG = True

       N       E                     dE             d eps       ncg     rms          rms(c)
DAV:   9     0.619517606601E+02    0.50715E-05   -0.13678E-05  3372   0.280E-02    0.237E-02
DAV:  10     0.619517619362E+02    0.12761E-05   -0.10978E-05  3344   0.208E-02    0.109E-03
DAV:  11     0.619517621259E+02    0.18975E-06   -0.23716E-07  1828   0.526E-03
   1 F= 0.61951762E+02 E0= 0.61951762E+02  d E =-.882200E-16

Electric field gradients (V/A^2)
---------------------------------------------------------------------
 ion       V_xx      V_yy      V_zz      V_xy      V_xz      V_yz
---------------------------------------------------------------------
   1      -1.582    -1.579     3.161     0.003     0.001     0.000
   2     -25.790   -25.790    51.581     0.000     0.000    -0.000
   3     -25.790   -25.790    51.581     0.000     0.000    -0.000
```

At O1, atom 1 of the table, the tensor's principal values are -1.55, -1.55 and 3.10 V/Å². As 1 V/Å² is 10²⁰ V/m², Vzz = 0.310×10²¹ V/m², and η = |-0.155 − (-0.155)|/0.310 = 0.00. Its coupling is C_Q = eQVzz/h = 0.02418 × (-25.6) × (0.310) = -0.192 MHz.

| Site | Atoms | Vzz (10²¹ V/m²) | η |
| --- | --- | --- | --- |
| O1 | 1 | +0.310 ± 0.006 | 0.00 ± <0.01 |
| Cs1 | 2 | +5.466 ± 0.308 | 0.00 ± <0.01 |

| Site | Nucleus | C_Q (MHz) | Lines with no applied or hyperfine field (MHz) |
| --- | --- | --- | --- |
| O1 | ¹⁷O | -0.192 ± 0.004 | 0.029, 0.058 |
| Cs1 | ¹³³Cs | -0.453 ± 0.026 | 0.032, 0.065, 0.097 |

## Pictures

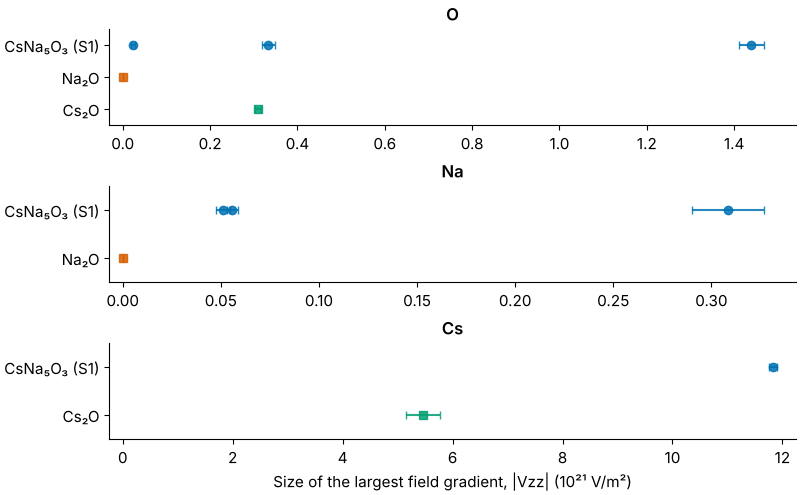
The size of the largest principal field gradient, |Vzz|, at each site of CsNa5O3 (S1), as circles, and of its competing phases, as squares, in VASP's r²SCAN. A bar is the change to LAK. Each element has its own scale.

## Wall times

Each is the whole time from the start to the converged result. Like runs can differ several times over from one machine to another.

```
VASP, r²SCAN, field gradients, CsNa5O3 (S1), 18 atoms, 600 eV, 6×6×2 k-points: 2.6 min on 16 virtual CPU cores (Intel(R) Xeon(R) Processor @ 2.80GHz)
VASP, LAK, field gradients, CsNa5O3 (S1), 18 atoms, 600 eV, 6×6×2 k-points: 3.0 min on 16 virtual CPU cores (AMD EPYC)
VASP, r²SCAN, field gradients, Na2O, 3 atoms, 600 eV, 7×7×7 k-points: under 0.5 min on 16 virtual CPU cores
VASP, LAK, field gradients, Na2O, 3 atoms, 600 eV, 7×7×7 k-points: 0.43 min on 16 virtual CPU cores (AMD EPYC)
VASP, r²SCAN, field gradients, Cs2O, 3 atoms, 600 eV, 7×7×4 k-points: 0.63 min on 16 virtual CPU cores (AMD EPYC)
VASP, LAK, field gradients, Cs2O, 3 atoms, 600 eV, 7×7×4 k-points: 0.63 min on 16 virtual CPU cores (AMD EPYC)
```

Further known sources of error: the PAW files or their frozen cores.
